# Inelastic neutron scattering: CeV3SbF20, polymorph S1

The nominal charges in CeV3SbF20 are Ce +3, V +4, Sb +5 and F -1.

The phonons here are calculated in the learned interatomic potential that was used for the structure search.

A neutron that creates a phonon loses that phonon's energy, so the scattering at each momentum transfer Q maps the spectrum. For one mode of angular frequency ω and eigenvector e, the strength is |Σ b·exp(−Q·U·Q/2)·(Q·e)/√m|²·(n + 1)·ħ/(2ω). Σ runs over the primitive cell's N atoms, b is the natural element's coherent scattering length in pymatgen's table, U the atom's mean square displacement, m its mass and n the mode's occupation. The dynamical matrix is taken at Q with the atoms' positions in its phases, so e already holds the phase factor through which the atoms interfere. S(Q, E) is the sum of the strengths in an energy bin, averaged over the directions of Q, and divided by N and by the bin's width. Modes under 0.1 THz are left out.

## Polymorph S1

The phonons are the learned potential's, from a supercell of 3175 atoms. In each of 40 shells of Q, 0.25 1/Å thick, 100 vectors were drawn at random. The table gives S(Q, E) in thousandths of fm² per meV and atom, averaged over ranges of Q in 1/Å. Empty rows are skipped. Below the optical modes the scattering comes from few of the vectors, and is the least sure. Warming fills the low modes, but its thermal factor also weakens every one-phonon line, so the warm spectrum can lie under the cold one at high energies.

| Energy (meV) | 20 K, Q 0 to 2 | 20 K, Q 2 to 4 | 20 K, Q 4 to 6 | 20 K, Q 6 to 8 | 20 K, Q 8 to 10 | 300 K, Q 2 to 10 |
| --- | --- | --- | --- | --- | --- | --- |
| 0.0 to 2.6 | 0.9 | 14.6 | 33.2 | 50.6 | 67.8 | 198.8 |
| 2.6 to 5.2 | 3.1 | 48.7 | 117.9 | 199.2 | 237.8 | 359.4 |
| 5.2 to 7.8 | 2.3 | 36.5 | 90.3 | 148.3 | 189.8 | 195.5 |
| 7.8 to 10.4 | 2.7 | 49.4 | 116.1 | 191.1 | 269.6 | 210.8 |
| 10.4 to 13.0 | 2.0 | 42.2 | 103.4 | 171.5 | 224.0 | 159.2 |
| 13.0 to 15.6 | 1.8 | 30.7 | 74.7 | 122.7 | 167.0 | 97.8 |
| 15.6 to 18.2 | 2.0 | 28.1 | 65.3 | 106.5 | 152.0 | 78.9 |
| 18.2 to 20.9 | 2.5 | 29.9 | 71.4 | 121.9 | 169.7 | 79.3 |
| 20.9 to 23.5 | 2.9 | 29.2 | 72.8 | 115.9 | 166.9 | 69.9 |
| 23.5 to 26.1 | 2.0 | 18.5 | 45.8 | 77.4 | 109.1 | 44.9 |
| 26.1 to 28.7 | 1.8 | 13.8 | 32.7 | 56.1 | 83.7 | 30.4 |
| 28.7 to 31.3 | 3.1 | 19.7 | 49.8 | 89.1 | 122.5 | 42.8 |
| 31.3 to 33.9 | 2.2 | 9.9 | 25.4 | 47.1 | 64.7 | 20.4 |
| 33.9 to 36.5 | 2.7 | 12.3 | 30.9 | 53.2 | 73.2 | 22.4 |
| 36.5 to 39.1 | 3.1 | 11.8 | 30.8 | 56.5 | 80.1 | 25.2 |
| 39.1 to 41.7 | 2.2 | 7.4 | 19.3 | 34.8 | 49.6 | 16.1 |
| 41.7 to 44.3 | 2.9 | 8.2 | 22.2 | 40.0 | 56.8 | 19.4 |
| 44.3 to 46.9 | 0.4 | 2.2 | 5.5 | 10.2 | 14.2 | 5.0 |
| 46.9 to 49.5 | 0.5 | 2.5 | 6.0 | 12.0 | 17.0 | 5.8 |
| 49.5 to 52.1 | 0.5 | 2.6 | 6.3 | 10.9 | 16.4 | 5.2 |
| 52.1 to 54.7 | 0.3 | 2.6 | 6.8 | 12.8 | 17.5 | 6.1 |
| 59.9 to 62.6 | 0.6 | 6.0 | 16.6 | 26.6 | 40.7 | 13.3 |
| 62.6 to 65.2 | 0.4 | 2.8 | 7.0 | 12.7 | 18.1 | 5.9 |
| 65.2 to 67.8 | 0.2 | 1.9 | 4.5 | 8.3 | 11.5 | 3.8 |
| 67.8 to 70.4 | 0.3 | 2.5 | 6.5 | 11.7 | 16.0 | 4.9 |
| 70.4 to 73.0 | 0.2 | 1.3 | 3.5 | 6.0 | 9.2 | 2.8 |
| 73.0 to 75.6 | 0.2 | 1.4 | 3.4 | 6.2 | 8.7 | 2.8 |
| 75.6 to 78.2 | 0.5 | 1.6 | 4.1 | 7.6 | 10.8 | 3.4 |
| 78.2 to 80.8 | 0.4 | 1.5 | 4.3 | 7.0 | 11.2 | 3.2 |
| 80.8 to 83.4 | 0.7 | 2.9 | 7.1 | 13.7 | 17.6 | 5.0 |
| 83.4 to 86.0 | 0.2 | 0.9 | 1.9 | 3.6 | 5.8 | 1.5 |
| 86.0 to 88.6 | 0.6 | 3.0 | 7.8 | 13.3 | 21.2 | 4.2 |
| 88.6 to 91.2 | 0.2 | 1.6 | 4.0 | 6.0 | 9.5 | 2.1 |
| 91.2 to 93.8 | 0.1 | 0.8 | 2.0 | 3.6 | 5.0 | 1.4 |
| 93.8 to 96.4 | 0.2 | 0.9 | 2.6 | 4.7 | 7.0 | 1.9 |
| 96.4 to 99.0 | 0.1 | 0.6 | 1.6 | 2.9 | 4.0 | 1.1 |
| 99.0 to 101.6 | 0.2 | 1.0 | 2.6 | 5.0 | 7.2 | 1.9 |
| 101.6 to 104.3 | 0.2 | 1.1 | 2.5 | 4.7 | 6.3 | 1.8 |
| 104.3 to 106.9 | 0.0 | 0.1 | 0.2 | 0.4 | 0.7 | 0.2 |

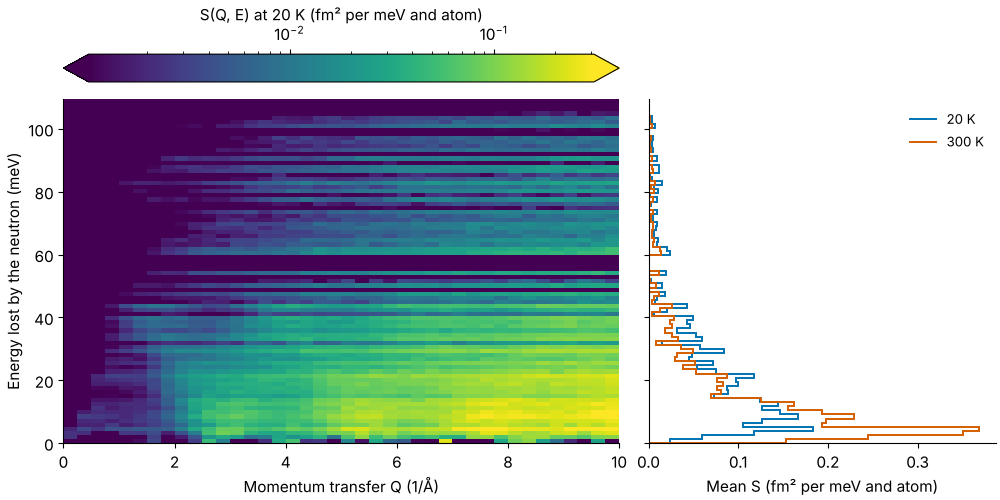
The coherent one-phonon scattering by a powder of S1 at 20 K (left, on a logarithmic scale), and its mean over Q from 2 to 10 1/Å at two temperatures (right). The speckle comes from sampling 100 vectors in each shell of Q.

These are the peaks of the mean spectrum at 20 K. A peak is a bin, 1.30 meV wide, that stands over three combined standard errors above the dip between it and any higher one. The search starts after the first bin that lies wholly above 0.1 THz, and at most the ten highest are listed.

| Energy (meV) | THz | S (fm² per meV and atom) | Standard error of S over ten batches of directions |
| --- | --- | --- | --- |
| 4.6 | 1.10 | 0.1838 | ±0.0030 |
| 8.5 | 2.05 | 0.1667 | ±0.0029 |
| 12.4 | 2.99 | 0.1442 | ±0.0014 |
| 21.5 | 5.20 | 0.1176 | ±0.0010 |
| 25.4 | 6.14 | 0.0715 | ±0.0008 |
| 29.3 | 7.09 | 0.0836 | ±0.0017 |
| 33.2 | 8.03 | 0.0591 | ±0.0010 |
| 37.1 | 8.98 | 0.0465 | ±0.0009 |
| 39.7 | 9.61 | 0.0493 | ±0.0010 |
| 43.7 | 10.56 | 0.0425 | ±0.0006 |

## Limits

As a test, six supercells were drawn from the harmonic phonons' own distribution of displacements, with zero-point motion. This is the rms force that the harmonic constants miss in them, as a share of the whole, at the first of 100, 300 and 600 K where it passes 40%. The test's supercell is smaller than the phonons', and has harmonic constants of its own. A large share need not shift an element's mean frequency much.

| T (K) | All atoms of S1 | F | V | Sb | Ce |
| --- | --- | --- | --- | --- | --- |
| 600 | 49% | 53% | 40% | 45% | 43% |

The bars cover the sampling alone. Incoherent scattering, absorption, scattering by several phonons and the modes' widths are left out, as is which Q and E an instrument can reach. In S1 49% of the rms force at 600 K isn't harmonic, so its values at that temperature and above are rough. No separate long-range electric term is added to the phonons, so the splitting of longitudinal from transverse optical modes is missing at Γ and rough near it. The potential has no spins, and magnetic scattering is left out.
